# The orderings of CrGaS3O12 on framework F1

The nominal charges in CrGaS3O12 are Cr +3, Ga +3, S +6 and O -2. This lists ways in which its elements can be arranged on one framework, each relaxed, atoms and cell together. These energies come from a learned interatomic potential, not from DFT, and are for static structures at zero pressure.

Framework F1 was taken from state S1. In its cell of 34 atoms, Cr and Ga share sites, which gives 6 arrangements. With the shared sites taken as alike it has space group R-3, and 6 symmetry operations map the cell on itself. Symmetry leaves 4 distinct ones, and all were relaxed.

The mean cell, in Å and degrees: a 8.061, b 8.060, c 8.657, α 90.0, β 117.8, γ 120.0
Its other atoms, in fractional coordinates:
S 0.210 0.961 0.752
S 0.791 0.249 0.752
S 0.503 0.542 0.752
S 0.209 0.751 0.248
S 0.497 0.458 0.248
S 0.790 0.039 0.248
O 0.812 0.014 0.422
O 0.409 0.799 0.422
O 0.623 0.610 0.422
O 0.713 0.172 0.200
O 0.659 0.487 0.200
O 0.028 0.541 0.200
O 0.614 0.743 0.733
O 0.990 0.871 0.733
O 0.862 0.119 0.733
O 0.683 0.526 0.895
O 0.738 0.212 0.895
O 0.370 0.157 0.895
O 0.386 0.257 0.267
O 0.010 0.129 0.267
O 0.138 0.881 0.267
O 0.262 0.787 0.105
O 0.630 0.843 0.105
O 0.317 0.474 0.105
O 0.591 0.201 0.578
O 0.377 0.390 0.578
O 0.188 0.987 0.578
O 0.287 0.828 0.800
O 0.341 0.513 0.800
O 0.972 0.459 0.800
The shared sites:
1 0.302 0.651 0.953
2 0.287 0.144 0.431
3 0.698 0.349 0.047
4 0.713 0.856 0.569

Each line gives the elements on the shared sites in that order, the space group before relaxing if it isn't P1, the number of arrangements that symmetry makes the same as this one, the relaxed volume in Å³/atom, and the energy in meV per atom above the lowest state of CrGaS3O12 that the search found. 

Cr Cr Ga Ga, R3, ×2, 12.08, +0.8
Cr Ga Cr Ga, R-3, ×1, 12.09, 0.0
Ga Cr Ga Cr, R-3, ×1, 12.07, +1.4
Ga Cr Cr Ga, R3, ×2, 12.08, +0.8

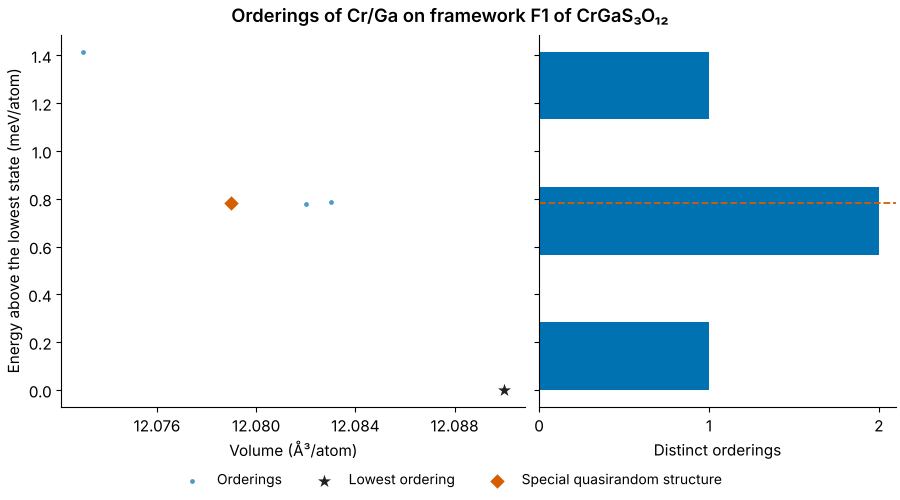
The 4 distinct orderings of Cr/Ga in the 34-atom cell of framework F1 lie from 0.0 to +1.4 meV/atom once relaxed. The special quasirandom structure lies at +0.8. The mean over all arrangements is +0.8.
